# The orderings of CeV3SbF20 on framework F2

The nominal charges in CeV3SbF20 are Ce +3, V +4, Sb +5 and F -1. This lists ways in which its elements can be arranged on one framework, each relaxed, atoms and cell together. These energies come from a learned interatomic potential, not from DFT, and are for static structures at zero pressure.

Framework F2 was taken from state S5. In its cell of 50 atoms, V and Sb share sites, which gives 28 arrangements. With the shared sites taken as alike it has space group P-1, and 2 symmetry operations map the cell on itself. Symmetry leaves 16 distinct ones, and all were relaxed.

The mean cell, in Å and degrees: a 6.741, b 9.917, c 11.243, α 82.7, β 89.7, γ 79.8
Its other atoms, in fractional coordinates:
Ce 0.251 0.485 0.255
Ce 0.750 0.515 0.745
F 0.351 0.055 0.063
F 0.734 0.012 0.709
F 0.256 0.607 0.056
F 0.781 0.426 0.551
F 0.782 0.508 0.317
F 0.565 0.331 0.740
F 0.704 0.750 0.783
F 0.297 0.249 0.217
F 0.425 0.578 0.850
F 0.023 0.566 0.877
F 0.075 0.349 0.407
F 0.532 0.362 0.395
F 0.162 0.832 0.497
F 0.999 0.187 0.063
F 0.634 0.179 0.096
F 0.395 0.918 0.678
F 0.467 0.637 0.606
F 0.925 0.652 0.593
F 0.977 0.434 0.124
F 0.575 0.422 0.150
F 0.839 0.168 0.504
F 0.002 0.814 0.939
F 0.985 0.691 0.240
F 0.215 0.492 0.684
F 0.371 0.107 0.810
F 0.434 0.670 0.260
F 0.268 0.986 0.289
F 0.650 0.946 0.935
F 0.367 0.822 0.904
F 0.606 0.081 0.321
F 0.014 0.308 0.761
F 0.630 0.893 0.188
F 0.700 0.664 0.099
F 0.303 0.255 0.607
F 0.298 0.336 0.901
F 0.696 0.747 0.393
F 0.850 0.249 0.272
F 0.150 0.750 0.729
F 0.219 0.574 0.449
F 0.744 0.393 0.944
The shared sites:
1 0.702 0.703 0.247
2 0.297 0.297 0.753
3 0.808 0.328 0.422
4 0.196 0.689 0.900
5 0.804 0.311 0.101
6 0.191 0.673 0.578
7 0.441 0.071 0.204
8 0.561 0.928 0.795

Each line gives the elements on the shared sites in that order, the space group before relaxing if it isn't P1, the number of arrangements that symmetry makes the same as this one, the relaxed volume in Å³/atom, and the energy in meV per atom above the lowest state of CeV3SbF20 that the search found. 

V V Sb V V Sb V V, P-1, ×1, 14.89, +37.0
V V V V Sb V V Sb, ×2, 14.65, +13.6
V Sb V V V V V Sb, ×2, 14.50, +30.7
V V Sb V V V Sb V, ×2, 14.59, +31.1
Sb V V Sb V V V V, ×2, 14.82, +20.9
V V Sb Sb V V V V, ×2, 14.86, +31.7
V V V Sb Sb V V V, P-1, ×1, 15.00, +22.6
Sb V V V V V V Sb, ×2, 14.58, +10.0
V V Sb V V V V Sb, ×2, 14.65, +20.5
V V V Sb V V V Sb, ×2, 14.55, +35.7
Sb Sb V V V V V V, P-1, ×1, 14.81, +14.8
V Sb Sb V V V V V, ×2, 14.83, +26.8
V V V V V V Sb Sb, P-1, ×1, 14.47, +3.5
V V Sb V Sb V V V, ×2, 14.80, +46.1
Sb V V V Sb V V V, ×2, 14.69, +31.6
Sb V Sb V V V V V, ×2, 14.79, +43.1

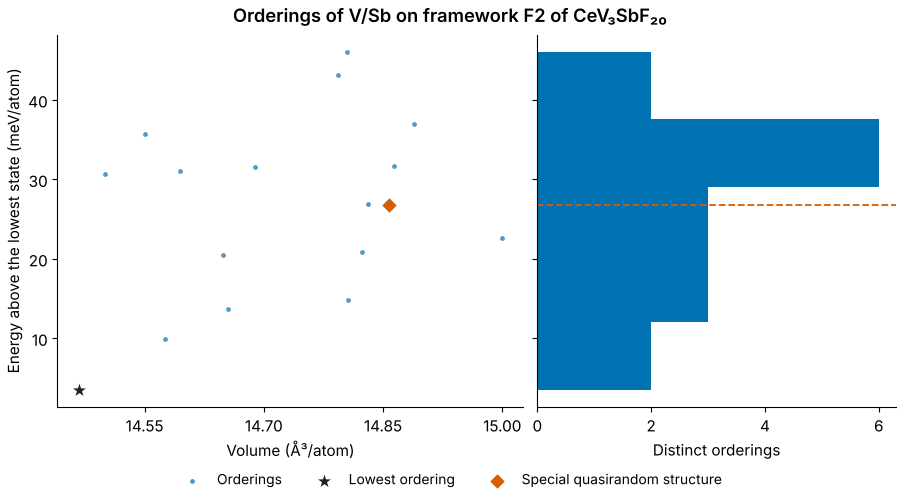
The 16 distinct orderings of V/Sb in the 50-atom cell of framework F2 lie from +3.5 to +46.1 meV/atom once relaxed. The special quasirandom structure lies at +26.8. The mean over all arrangements is +27.2.
